# Thermoelectric transport: Ta3Al5Te12N2, polymorph S1

The bands are VASP's, in r²SCAN, with a Hubbard U where the polymorph has one.

The nominal charges in Ta3Al5Te12N2 are Ta +5, Al +3, Te -2 and N -3.

## Thermoelectric transport in Ta3Al5Te12N2 (S1)

The values are those of state S1, which stands for the polymorph. The bands, and any rates of scattering, are those of the calculation of the carriers.

### From the bands alone

The Seebeck coefficient S is the mean entropy that a carrier takes with it, over its charge. It depends on how the time between collisions changes with energy, and not on its size, so with few carriers, all of one kind, the bands nearly settle it. Rigid bands are filled to each doping. Two simple models show how much it hangs on the scattering: one time for all carriers, and a rate in proportion to the density of states, as sound waves give. σ/τ is the conductivity for each second of that one time. A mean S is tr(σS)/tr σ, in which each direction counts by its conductivity, so off-diagonal terms can put it outside the three entries shown. The second model's rate can turn the sign of S, which is that model's doing and no prediction. Where heat excites about as many carriers as the doping gives, electrons and holes cancel in S, which then hangs on the gap and on the ratio of their times.

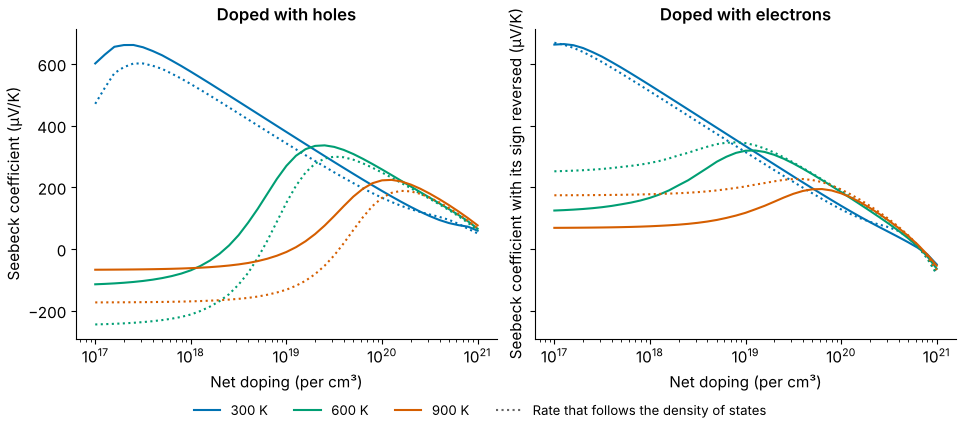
The Seebeck coefficient of Ta3Al5Te12N2 (S1) from its bands alone, for grains side by side. Solid lines give every carrier the same time between collisions, and dotted ones a rate of scattering in proportion to the density of states.

With holes, BoltzTraP2's sums give the following, with S in μV/K:

| T (K) | Net doping per cm³ | Fermi level into the band (eV) | S xx | S yy | S zz | Mean S | Mean S in the second model | σ/τ (S/(m s)) |
| --- | --- | --- | --- | --- | --- | --- | --- | --- |
| 300 | 10¹⁷ | −0.180 | +594 | +593 | +672 | +601 | +470 | 1.40×10¹⁵ |
| 300 | 3×10¹⁷ | −0.153 | +664 | +626 | +605 | +655 | +601 | 3.65×10¹⁵ |
| 300 | 10¹⁸ | −0.122 | +586 | +542 | +506 | +574 | +534 | 1.19×10¹⁶ |
| 300 | 3×10¹⁸ | −0.094 | +494 | +449 | +411 | +482 | +444 | 3.55×10¹⁶ |
| 300 | 10¹⁹ | −0.062 | +391 | +345 | +307 | +379 | +342 | 1.17×10¹⁷ |
| 300 | 3×10¹⁹ | −0.032 | +299 | +249 | +212 | +286 | +252 | 3.41×10¹⁷ |
| 300 | 10²⁰ | +0.004 | +202 | +142 | +106 | +188 | +166 | 1.03×10¹⁸ |
| 300 | 3×10²⁰ | +0.046 | +125 | +33 | +4 | +110 | +113 | 2.48×10¹⁸ |
| 300 | 10²¹ | +0.148 | +62 | −10 | +75 | +59 | +50 | 7.58×10¹⁸ |
| 600 | 10¹⁷ | −0.226 | −123 | −88 | +223 | −115 | −245 | 9.21×10¹⁶ |
| 600 | 3×10¹⁷ | −0.224 | −113 | −80 | +230 | −104 | −238 | 9.14×10¹⁶ |
| 600 | 10¹⁸ | −0.220 | −78 | −50 | +252 | −69 | −212 | 8.92×10¹⁶ |
| 600 | 3×10¹⁸ | −0.206 | +29 | +40 | +298 | +37 | −123 | 8.82×10¹⁶ |
| 600 | 10¹⁹ | −0.169 | +270 | +229 | +334 | +269 | +150 | 1.15×10¹⁷ |
| 600 | 3×10¹⁹ | −0.116 | +342 | +268 | +281 | +332 | +299 | 2.63×10¹⁷ |
| 600 | 10²⁰ | −0.050 | +269 | +185 | +186 | +258 | +248 | 8.15×10¹⁷ |
| 600 | 3×10²⁰ | +0.021 | +180 | +88 | +106 | +170 | +166 | 2.27×10¹⁸ |
| 600 | 10²¹ | +0.143 | +66 | +42 | +140 | +66 | +60 | 6.72×10¹⁸ |
| 900 | 10¹⁷ | −0.238 | −72 | −46 | +198 | −67 | −173 | 4.57×10¹⁷ |
| 900 | 3×10¹⁷ | −0.237 | −71 | −45 | +199 | −66 | −172 | 4.56×10¹⁷ |
| 900 | 10¹⁸ | −0.236 | −67 | −42 | +202 | −62 | −170 | 4.54×10¹⁷ |
| 900 | 3×10¹⁸ | −0.232 | −56 | −33 | +210 | −51 | −162 | 4.50×10¹⁷ |
| 900 | 10¹⁹ | −0.220 | −15 | −1 | +234 | −10 | −132 | 4.39×10¹⁷ |
| 900 | 3×10¹⁹ | −0.188 | +96 | +84 | +271 | +100 | −29 | 4.60×10¹⁷ |
| 900 | 10²⁰ | −0.114 | +225 | +176 | +261 | +222 | +166 | 7.91×10¹⁷ |
| 900 | 3×10²⁰ | −0.018 | +187 | +136 | +205 | +183 | +170 | 2.01×10¹⁸ |
| 900 | 10²¹ | +0.127 | +74 | +85 | +180 | +77 | +67 | 5.54×10¹⁸ |

With four different tenths of the k-points left out of the fit, the mean S at 300 K and 10¹⁹ holes per cm³ is +379.6, +380.3, +379.7 and +379.7.

With electrons, BoltzTraP2's sums give the following, with S in μV/K:

| T (K) | Net doping per cm³ | Fermi level into the band (eV) | S xx | S yy | S zz | Mean S | Mean S in the second model | σ/τ (S/(m s)) |
| --- | --- | --- | --- | --- | --- | --- | --- | --- |
| 300 | 10¹⁷ | −0.166 | −671 | −625 | −368 | −662 | −668 | 2.28×10¹⁵ |
| 300 | 3×10¹⁷ | −0.139 | −633 | −596 | −542 | −627 | −610 | 6.26×10¹⁵ |
| 300 | 10¹⁸ | −0.108 | −536 | −501 | −481 | −531 | −511 | 2.06×10¹⁶ |
| 300 | 3×10¹⁸ | −0.079 | −442 | −407 | −391 | −437 | −417 | 6.17×10¹⁶ |
| 300 | 10¹⁹ | −0.047 | −339 | −303 | −288 | −333 | −314 | 2.04×10¹⁷ |
| 300 | 3×10¹⁹ | −0.015 | −246 | −206 | −195 | −240 | −222 | 5.99×10¹⁷ |
| 300 | 10²⁰ | +0.028 | −147 | −93 | −96 | −140 | −128 | 1.85×10¹⁸ |
| 300 | 3×10²⁰ | +0.091 | −66 | +32 | −2 | −58 | −73 | 4.45×10¹⁸ |
| 300 | 10²¹ | +0.307 | +54 | −15 | −106 | +50 | +78 | 4.81×10¹⁸ |
| 600 | 10¹⁷ | −0.191 | −133 | −97 | +215 | −125 | −252 | 9.28×10¹⁶ |
| 600 | 3×10¹⁷ | −0.189 | −143 | −106 | +208 | −135 | −259 | 9.35×10¹⁶ |
| 600 | 10¹⁸ | −0.184 | −174 | −133 | +181 | −166 | −279 | 9.70×10¹⁶ |
| 600 | 3×10¹⁸ | −0.171 | −245 | −196 | +96 | −238 | −320 | 1.11×10¹⁷ |
| 600 | 10¹⁹ | −0.133 | −325 | −266 | −127 | −318 | −343 | 1.90×10¹⁷ |
| 600 | 3×10¹⁹ | −0.079 | −287 | −225 | −211 | −281 | −284 | 4.84×10¹⁷ |
| 600 | 10²⁰ | −0.007 | −191 | −122 | −138 | −184 | −188 | 1.50×10¹⁸ |
| 600 | 3×10²⁰ | +0.083 | −92 | −5 | −49 | −87 | −96 | 3.80×10¹⁸ |
| 600 | 10²¹ | +0.301 | +67 | −13 | −75 | +64 | +82 | 4.42×10¹⁸ |
| 900 | 10¹⁷ | −0.180 | −73 | −47 | +197 | −68 | −174 | 4.57×10¹⁷ |
| 900 | 3×10¹⁷ | −0.180 | −75 | −48 | +196 | −70 | −175 | 4.58×10¹⁷ |
| 900 | 10¹⁸ | −0.178 | −79 | −51 | +193 | −74 | −177 | 4.59×10¹⁷ |
| 900 | 3×10¹⁸ | −0.175 | −89 | −59 | +184 | −84 | −184 | 4.66×10¹⁷ |
| 900 | 10¹⁹ | −0.163 | −122 | −85 | +150 | −117 | −203 | 4.94×10¹⁷ |
| 900 | 3×10¹⁹ | −0.130 | −181 | −131 | +47 | −176 | −226 | 6.22×10¹⁷ |
| 900 | 10²⁰ | −0.050 | −185 | −125 | −104 | −180 | −193 | 1.30×10¹⁸ |
| 900 | 3×10²⁰ | +0.065 | −100 | −38 | −96 | −97 | −102 | 3.15×10¹⁸ |
| 900 | 10²¹ | +0.298 | +59 | −60 | −78 | +54 | +69 | 3.98×10¹⁸ |

With four different tenths of the k-points left out of the fit, the mean S at 300 K and 10¹⁹ electrons per cm³ is −333.5, −333.4, −333.5 and −333.5.

### Limits

The error bar on a Seebeck coefficient from the bands alone is its largest change when a tenth of the k-points is left out of the fit. That covers the sampling alone, and not the functional or the model. Along [0 1 0] and [0 0 1] the holes' mass is over 3, so their motion that way would be by hopping, and band transport's values along it aren't to be believed. Along [0 1 0] and [0 0 1] the electrons' mass is over 3, so their motion that way would be by hopping, and band transport's values along it aren't to be believed. Spin–orbit coupling is left out of S1, though heavy elements make up much of a band edge in the run that relaxed the cell, so that side's mass is uncertain. No power factor is given. The least direct gap is under 0.5 eV in the r²SCAN+rVV10 run that relaxed the cell, so the lightest mass is probably too small. The bands are taken as rigid, and as they are at 0 K. Whether the crystal can be doped so far, or survives these temperatures, isn't decided here.
